# Raman spectra of a single crystal: Li2Cr2AsBr5, polymorph S634

The nominal charges in Li2Cr2AsBr5 are Li +1, Cr +3, As -3 and Br -1.

The modes are from r²SCAN+rVV10 with a Hubbard U of 3.8 eV on Cr, and the response to a field from HSE06, in our DFT code. The log of the vibrations tells of the spins and the U.

A single crystal shows a mode's Raman tensor entry by entry. With the laser polarised along i and the analyser along j, a line's area goes as the square of the entry ij, summed over a degenerate mode's partners, times (ν₀ − ν)⁴ (n + 1)/ν, as in a powder. The tensors are those calculated for the Raman spectrum, in the Cartesian axes of the relaxed cell, and are printed in its log.

The largest area is that of the mode at 81 cm⁻¹ (A) in the geometry xx, where the squared entry is 7.4208 Å⁴/amu. With that as 100, at 532 nm and 300 K, the areas are:

| cm⁻¹ | Symmetry | xx | yy | zz | yz | xz | xy |
| --- | --- | --- | --- | --- | --- | --- | --- |
| 41.3 | A | 8.7 | 0.4 | 0.7 | 0.1 | 0.0 | 0.2 |
| 49.5 | A | 0.0 | 1.5 | 0.0 | 0.5 | 5.3 | 0.2 |
| 54.2 | A | 7.2 | 1.6 | 0.3 | 0.2 | 0.1 | 2.4 |
| 55.5 | A | 0.9 | 0.0 | 0.5 | 0.7 | 0.0 | 0.3 |
| 63.7 | A | 15.3 | 1.0 | 10.4 | 0.3 | 0.4 | 0.1 |
| 65.3 | A | 0.0 | 4.4 | 6.7 | 1.3 | 0.1 | 3.3 |
| 67.6 | A | 13.8 | 3.2 | 0.0 | 0.2 | 0.0 | 17.7 |
| 70.8 | A | 1.9 | 0.4 | 16.0 | 0.3 | 3.2 | 1.2 |
| 74.0 | A | 1.6 | 0.9 | 4.8 | 1.2 | 0.8 | 0.2 |
| 76.5 | A | 11.3 | 6.5 | 2.2 | 0.1 | 3.7 | 0.2 |
| 80.7 | A | 100.0 | 1.2 | 0.2 | 0.1 | 6.3 | 0.1 |
| 83.9 | A | 1.0 | 14.1 | 8.5 | 0.0 | 0.9 | 0.6 |
| 88.2 | A | 18.2 | 0.0 | 0.4 | 0.0 | 0.6 | 0.0 |
| 88.9 | A | 0.1 | 0.1 | 4.3 | 0.2 | 5.6 | 0.3 |
| 92.3 | A | 50.1 | 0.2 | 0.0 | 0.1 | 2.6 | 0.1 |
| 94.9 | A | 0.8 | 0.2 | 1.1 | 0.4 | 0.9 | 1.6 |
| 96.1 | A | 10.9 | 0.1 | 0.0 | 1.6 | 0.0 | 3.5 |
| 97.9 | A | 53.0 | 3.6 | 8.1 | 0.1 | 3.8 | 1.3 |
| 101.7 | A | 0.1 | 2.4 | 0.0 | 1.0 | 0.9 | 0.1 |
| 104.6 | A | 3.0 | 2.4 | 1.7 | 0.0 | 0.1 | 1.0 |
| 110.2 | A | 8.9 | 1.2 | 3.5 | 0.2 | 0.7 | 0.8 |
| 111.3 | A | 21.1 | 0.1 | 9.7 | 0.1 | 0.1 | 2.2 |
| 114.6 | A | 6.0 | 0.8 | 1.2 | 0.6 | 0.2 | 1.0 |
| 116.4 | A | 0.1 | 0.4 | 1.9 | 0.0 | 0.7 | 0.1 |
| 122.1 | A | 0.9 | 0.6 | 0.4 | 1.5 | 2.8 | 4.7 |
| 126.3 | A | 0.1 | 0.3 | 0.2 | 0.1 | 0.0 | 0.6 |
| 130.2 | A | 12.9 | 2.3 | 2.8 | 0.4 | 0.8 | 0.0 |
| 134.0 | A | 0.0 | 0.2 | 0.0 | 0.0 | 0.9 | 0.3 |
| 136.6 | A | 2.1 | 15.7 | 8.5 | 3.7 | 0.2 | 0.9 |
| 137.3 | A | 4.3 | 9.8 | 4.7 | 1.1 | 0.4 | 1.2 |
| 142.2 | A | 0.1 | 28.9 | 13.1 | 3.0 | 0.9 | 0.0 |
| 150.8 | A | 2.4 | 1.3 | 0.1 | 0.1 | 0.0 | 0.4 |
| 155.2 | A | 0.1 | 0.5 | 0.0 | 0.1 | 0.6 | 1.1 |
| 162.6 | A | 1.6 | 0.3 | 0.1 | 0.0 | 0.0 | 2.1 |
| 175.4 | A | 3.3 | 1.8 | 1.2 | 0.3 | 0.7 | 0.0 |
| 183.3 | A | 4.5 | 0.1 | 0.1 | 0.9 | 0.2 | 1.1 |
| 187.5 | A | 6.5 | 0.1 | 0.2 | 2.5 | 0.0 | 1.3 |
| 195.8 | A | 2.9 | 2.2 | 0.6 | 1.6 | 2.8 | 1.2 |
| 206.7 | A | 0.3 | 0.6 | 0.0 | 0.2 | 0.4 | 0.5 |
| 210.5 | A | 1.7 | 1.6 | 0.9 | 0.9 | 4.8 | 2.0 |
| 214.6 | A | 0.0 | 1.6 | 0.5 | 1.1 | 1.6 | 0.9 |
| 223.2 | A | 3.4 | 0.9 | 1.2 | 0.0 | 4.3 | 0.0 |
| 226.3 | A | 1.6 | 0.0 | 0.0 | 0.1 | 0.8 | 0.5 |
| 227.7 | A | 20.4 | 0.3 | 1.3 | 0.1 | 4.6 | 0.0 |
| 238.1 | A | 0.8 | 0.1 | 0.3 | 0.4 | 0.1 | 0.1 |
| 241.8 | A | 3.1 | 0.0 | 0.2 | 1.9 | 0.0 | 0.6 |
| 243.5 | A | 2.8 | 0.0 | 0.4 | 0.7 | 0.4 | 0.2 |
| 252.8 | A | 1.4 | 0.0 | 2.6 | 0.0 | 0.0 | 0.0 |
| 261.6 | A | 0.0 | 0.6 | 0.3 | 0.0 | 0.2 | 0.1 |
| 269.4 | A | 5.0 | 3.5 | 1.6 | 0.0 | 1.8 | 0.0 |
| 283.4 | A | 0.7 | 0.9 | 0.2 | 0.0 | 0.0 | 0.0 |
| 295.6 | A | 0.3 | 0.2 | 1.9 | 0.1 | 0.1 | 0.0 |
| 311.6 | A | 0.8 | 1.1 | 0.3 | 0.0 | 0.3 | 0.0 |
| 323.0 | A | 0.1 | 0.2 | 0.2 | 0.1 | 0.0 | 0.1 |
| 330.6 | A | 0.1 | 0.0 | 0.0 | 0.1 | 0.1 | 0.0 |
| 367.9 | A | 0.0 | 0.1 | 0.0 | 0.1 | 0.1 | 0.1 |
| 387.0 | A | 0.1 | 0.2 | 0.0 | 2.9 | 0.0 | 0.5 |

The polar modes' values are for transverse waves, and a geometry that makes a longitudinal or an oblique wave would shift them.

The Raman tensors are static ones, which hold for a laser well below the crystal's electronic transitions. On its k-mesh, r²SCAN+rVV10+U gives a gap of 0.88 eV and a smallest direct gap of 1.22 eV. The HSE06 run for the field gives a gap of 1.67 eV on its own mesh. The laser's 2.33 eV is above every gap calculated here, so the crystal is likely to absorb the light and scatter it resonantly.

These gaps are only a guide to where absorption starts, since semilocal functionals tend to make gaps too small, a k-mesh can miss the band edges, and excitons are left out. The modes' frequencies and symmetries don't depend on the laser, but the strengths are those of scattering far from resonance, and a spectrum measured with this laser may have different ones.

A band gap doesn't give the energies of any transitions within the d shell of Cr, which can lie below it. One near the laser's energy could change the lines' strengths.

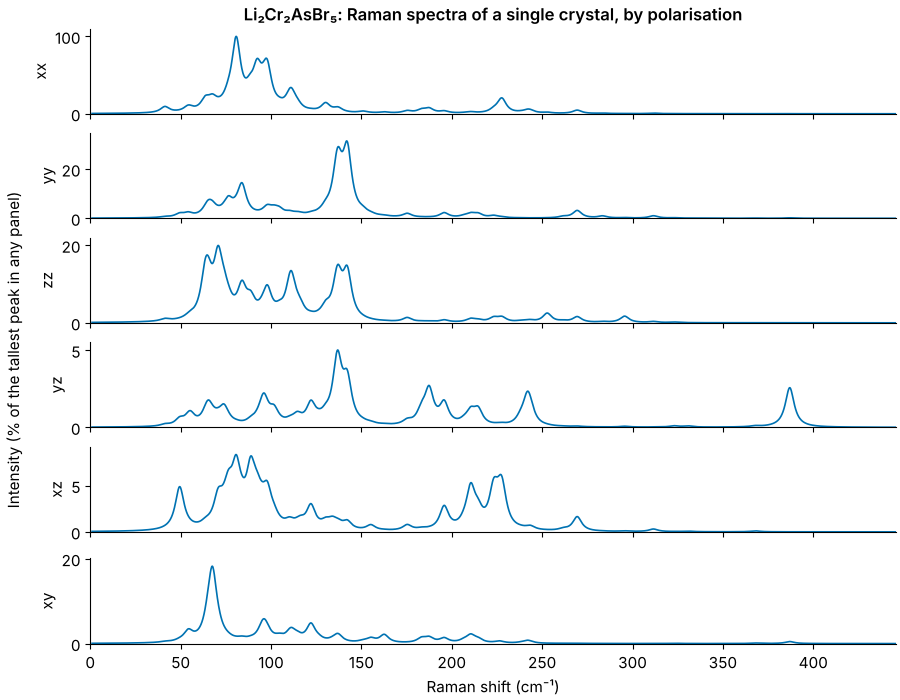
The Raman spectra of a single crystal of polymorph S634 of Li2Cr2AsBr5 at 532 nm and 300 K, with resonance left out. Each panel's two letters are the Cartesian axes along which the incoming and the scattered light are polarised, and each has its own scale. Lines are drawn 6 cm⁻¹ wide.
